# Phonon polaritons: RbMg2Tl4HgI10, polymorph F1

The nominal charges in RbMg2Tl4HgI10 are Rb +1, Mg +2, Tl +1, Hg +1 and I -1.

## Ordering F1-1 (P2)

It stands for 72% of the polymorph at 300 K. Its modes are its own, so what follows isn't averaged with other orderings.

The modes are from r²SCAN+rVV10, and the response to a field from r²SCAN, in our DFT code.

Light and a polar vibration of the same frequency mix into a phonon polariton. Its wave vector is k = 2πν√ε(ν), where ε(ν) is ε∞ plus each mode's S/(ν₀² − ν²). The strengths S follow from the Born charges and the modes, and are printed in the log of the infrared spectrum.

With ε∞ of 4.917, 4.760 and 4.810 along x, y and z, and without damping, these give the following. A dash marks a negative permittivity, at which no wave travels. Only the diagonal is used, which is approximate in a crystal of this low symmetry.

| cm⁻¹ | ε xx | ε yy | ε zz | k/2π along x, y, z's fields (cm⁻¹) |
| --- | --- | --- | --- | --- |
| 5.4 | 16.79 | 16.27 | 17.33 | 22 22 22 |
| 10.4 | 18.22 | 17.01 | 18.97 | 44 43 45 |
| 15.4 | 27.69 | 18.49 | 30.06 | 81 66 84 |
| 20.4 | 24.75 | 21.59 | 27.55 | 101 95 107 |
| 25.4 | 22.19 | 32.42 | 25.32 | 120 145 128 |
| 30.4 | 32.14 | 37.71 | 112.08 | 172 187 322 |
| 35.4 | 25.88 | -63.65 | 122.92 | 180 – 392 |
| 40.4 | -34.21 | -9.22 | -79.36 | – – – |
| 45.4 | 5.53 | -70.67 | 8.58 | 107 – 133 |
| 50.4 | 11.81 | -8.94 | -6.91 | 173 – – |
| 55.4 | 1.89 | 2.55 | -4.26 | 76 89 – |
| 60.4 | 2.49 | 35.31 | 7.78 | 95 359 168 |
| 65.4 | -0.99 | 0.15 | -1.78 | – 26 – |
| 70.4 | -43.94 | -0.59 | -25.05 | – – – |
| 75.4 | 0.15 | 4.35 | -0.44 | 29 157 – |
| 80.4 | 1.60 | 2.57 | 1.26 | 102 129 90 |
| 85.4 | 2.39 | -9.39 | 2.05 | 132 – 122 |
| 90.4 | 2.97 | 0.29 | 2.63 | 156 49 147 |
| 95.4 | 3.40 | 1.63 | 3.07 | 176 122 167 |
| 100.4 | 3.76 | 2.31 | 3.42 | 195 153 186 |
| 105.4 | 4.06 | 2.78 | 3.71 | 212 176 203 |
| 110.4 | 4.35 | 3.13 | 3.97 | 230 195 220 |
| 115.4 | 5.10 | 3.49 | 4.60 | 261 215 248 |
| 120.4 | 4.77 | 3.60 | 4.31 | 263 229 250 |
| 125.4 | 5.13 | 3.80 | 4.57 | 284 244 268 |
| 130.4 | 5.66 | 3.96 | 4.89 | 310 259 288 |
| 135.4 | 7.19 | 4.10 | 5.67 | 363 274 322 |
| 140.4 | -5.45 | 4.23 | -0.19 | – 289 – |
| 145.4 | 3.15 | 4.35 | 3.89 | 258 303 287 |
| 150.4 | 4.01 | 4.46 | 4.34 | 301 318 313 |
| 155.4 | 4.38 | 4.56 | 4.56 | 325 332 332 |
| 160.4 | 4.61 | 4.67 | 4.71 | 345 346 348 |
| 165.4 | 4.79 | 4.77 | 4.84 | 362 361 364 |
| 170.4 | 4.93 | 4.87 | 4.96 | 378 376 379 |
| 175.4 | 5.06 | 4.98 | 5.07 | 395 391 395 |
| 180.4 | 5.18 | 5.09 | 5.18 | 411 407 410 |
| 185.4 | 5.30 | 5.22 | 5.29 | 427 423 426 |
| 190.4 | 5.43 | 5.36 | 5.41 | 444 441 443 |
| 195.4 | 5.56 | 5.53 | 5.55 | 461 459 460 |
| 200.4 | 5.72 | 5.74 | 5.71 | 479 480 479 |
| 205.4 | 5.90 | 6.02 | 5.91 | 499 504 499 |
| 210.4 | 6.14 | 6.42 | 6.18 | 521 533 523 |
| 215.4 | 6.47 | 7.06 | 6.56 | 548 572 552 |
| 220.4 | 7.03 | 8.26 | 7.24 | 585 634 593 |
| 225.4 | 8.43 | 11.68 | 8.97 | 654 770 675 |
| 230.4 | 18.69 | 174.56 | 20.96 | 996 3044 1055 |
| 235.4 | 3.16 | -2.24 | 2.29 | 418 – 356 |
| 240.4 | 5.61 | 1.87 | 5.07 | 570 329 542 |
| 245.4 | 9.02 | 4.12 | 7.15 | 737 498 656 |
| 250.4 | 3.89 | -11.43 | 12.14 | 494 – 872 |
| 255.4 | 3.09 | 2.10 | -5.14 | 449 370 – |
| 260.4 | 5.16 | 2.42 | 1.94 | 592 405 363 |
| 265.4 | 6.31 | 3.10 | 3.58 | 667 467 502 |
| 270.4 | 7.96 | 3.49 | 4.75 | 763 505 589 |
| 275.4 | 13.24 | 3.96 | 6.81 | 1002 548 718 |
| 280.4 | -1.17 | 3.93 | 5.19 | – 556 639 |
| 285.4 | -16.58 | 1.96 | -10.99 | – 399 – |
| 290.4 | -0.87 | 3.38 | 0.71 | – 534 245 |
| 295.4 | 1.22 | 3.63 | 2.13 | 326 563 431 |
| 300.4 | 2.13 | 3.77 | 2.74 | 438 583 497 |
| 305.4 | 2.65 | 3.86 | 3.09 | 497 600 537 |
| 310.4 | 3.00 | 3.94 | 3.32 | 538 616 566 |
| 315.4 | 3.25 | 4.00 | 3.50 | 568 631 590 |
| 320.4 | 3.44 | 4.05 | 3.63 | 594 645 610 |
| 325.4 | 3.58 | 4.09 | 3.74 | 616 658 629 |
| 330.4 | 3.70 | 4.13 | 3.82 | 636 672 646 |
| 335.4 | 3.80 | 4.17 | 3.90 | 654 685 662 |
| 340.4 | 3.89 | 4.20 | 3.96 | 671 697 677 |
| 345.4 | 3.96 | 4.22 | 4.02 | 687 710 692 |
| 350.4 | 4.02 | 4.25 | 4.06 | 703 722 706 |
| 355.4 | 4.08 | 4.27 | 4.11 | 718 735 720 |
| 360.4 | 4.13 | 4.29 | 4.14 | 732 747 734 |
| 365.4 | 4.17 | 4.31 | 4.18 | 746 759 747 |

Where some of the whole tensor's principal values are negative and others positive the crystal is hyperbolic, and guides light on cones. These are the ranges over which the number of negative values stays the same, leaving out those narrower than 3 cm⁻¹:

| From (cm⁻¹) | To (cm⁻¹) | Signs |
| --- | --- | --- |
| 84 | 90 | one principal value negative |
| 231 | 236 | two negative |
| 253 | 258 | one principal value negative |
| 285 | 296 | one principal value negative |

A flat face binds a surface polariton near where ε rises through −1, and a small sphere resonates where it rises through −2. Taking each axis as if it were isotropic, and leaving out crossings that lie within 1 cm⁻¹ of a mode with strength along that axis:

| Axis | ε = −1 (cm⁻¹) | ε = −2 (cm⁻¹) |
| --- | --- | --- |
| x | 48, 60, 141, 233, 249, 280, 290 | 48, 60, 141, 233, 280, 289 |
| y | 42, 65, 88, 252 | 65, 87, 236, 251 |
| z | 59, 74, 234, 257, 288 | 59, 233, 256, 287 |

With a break of under 0.5 cm⁻¹ taken as none, the widest band in which ε is under −1 is 284.2–290.2 cm⁻¹ along x, 34.4–41.6 cm⁻¹ along y and 69.0–73.9 cm⁻¹ along z. Such a band can end within 1 cm⁻¹ of a mode, and so at a crossing that the table leaves out.

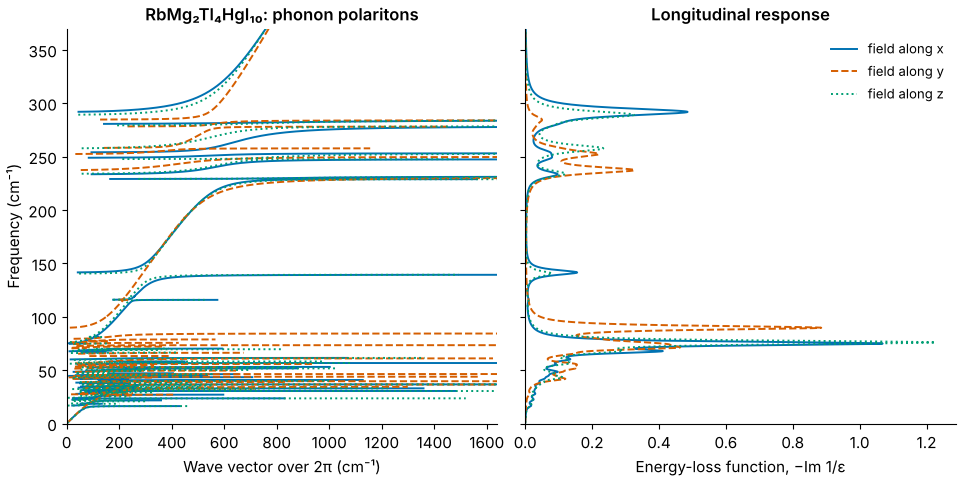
Left: the dispersion of light in ordering F1-1 (P2), without damping, for a field along each Cartesian axis. No wave travels where a curve is missing. Right: the energy-loss function with the assumed widths, which peaks at the longitudinal frequencies.

The widest ranges over which it is hyperbolic without a break, on a grid with steps of 0.06 cm⁻¹, are 284–296, 71–78 and 253–260 cm⁻¹.

## Ordering F1-2 (P1)

It stands for 27% of the polymorph at 300 K. Its modes are its own, so what follows isn't averaged with other orderings.

The modes are from r²SCAN+rVV10, and the response to a field from r²SCAN, in our DFT code. The mode at 6.8i cm⁻¹ (A) is imaginary by more than its noise of 0.6 cm⁻¹. The energy falls along an imaginary mode, so by these force constants the relaxed structure is a saddle point and not a minimum. A harmonic calculation doesn't tell how far the atoms would move, or whether thermal or zero-point motion would keep this structure on average. There is no test on a finer k-mesh or at a higher cutoff of the mode at 6.8i cm⁻¹ (A). Such modes are left out below.

Light and a polar vibration of the same frequency mix into a phonon polariton. Its wave vector is k = 2πν√ε(ν), where ε(ν) is ε∞ plus each mode's S/(ν₀² − ν²). The strengths S follow from the Born charges and the modes, and are printed in the log of the infrared spectrum.

With ε∞ of 4.903, 4.748 and 4.743 along x, y and z, and without damping, these give the following. A dash marks a negative permittivity, at which no wave travels. Only the diagonal is used, which is approximate in a crystal of this low symmetry.

| cm⁻¹ | ε xx | ε yy | ε zz | k/2π along x, y, z's fields (cm⁻¹) |
| --- | --- | --- | --- | --- |
| 5.4 | 14.85 | 14.74 | 15.84 | 21 21 21 |
| 10.4 | 15.60 | 15.51 | 16.54 | 41 41 42 |
| 15.4 | 17.70 | 17.54 | 17.95 | 65 65 65 |
| 20.4 | 11.80 | 16.30 | 21.16 | 70 82 94 |
| 25.4 | 17.14 | 19.82 | 38.27 | 105 113 157 |
| 30.4 | 22.27 | 26.14 | 20.31 | 143 155 137 |
| 35.4 | 80.74 | 38.68 | -46.30 | 318 220 – |
| 40.4 | -52.10 | -43.84 | -81.34 | – – – |
| 45.4 | 29.92 | -1.89 | -17.23 | 248 – – |
| 50.4 | 49.03 | 50.59 | -15.88 | 353 358 – |
| 55.4 | -6.53 | -5.28 | 0.18 | – – 24 |
| 60.4 | -13.82 | -17.71 | 6.14 | – – 150 |
| 65.4 | -3.18 | 1.12 | -0.34 | – 69 – |
| 70.4 | -0.28 | -0.84 | -4.14 | – – – |
| 75.4 | -9.90 | -19.05 | 0.20 | – – 34 |
| 80.4 | 1.43 | 0.70 | -2.84 | 96 67 – |
| 85.4 | 2.34 | 1.86 | 5.44 | 131 117 199 |
| 90.4 | 2.95 | 2.54 | 0.16 | 155 144 36 |
| 95.4 | 3.40 | 3.01 | 1.68 | 176 166 123 |
| 100.4 | 3.77 | 3.37 | 2.37 | 195 184 154 |
| 105.4 | 4.09 | 3.67 | 2.82 | 213 202 177 |
| 110.4 | 4.39 | 3.93 | 3.16 | 231 219 196 |
| 115.4 | 5.01 | 4.31 | 3.45 | 258 240 214 |
| 120.4 | 4.86 | 4.35 | 3.55 | 265 251 227 |
| 125.4 | 5.35 | 4.65 | 3.80 | 290 270 244 |
| 130.4 | 6.36 | 5.18 | 3.96 | 329 297 260 |
| 135.4 | 24.02 | 13.52 | 4.10 | 664 498 274 |
| 140.4 | 2.47 | 3.47 | 4.23 | 221 262 289 |
| 145.4 | 3.76 | 4.13 | 4.35 | 282 295 303 |
| 150.4 | 4.22 | 4.39 | 4.45 | 309 315 317 |
| 155.4 | 4.49 | 4.55 | 4.55 | 329 332 332 |
| 160.4 | 4.68 | 4.69 | 4.65 | 347 347 346 |
| 165.4 | 4.83 | 4.80 | 4.75 | 363 362 361 |
| 170.4 | 4.96 | 4.90 | 4.85 | 380 377 375 |
| 175.4 | 5.08 | 5.00 | 4.95 | 396 392 390 |
| 180.4 | 5.20 | 5.11 | 5.06 | 411 408 406 |
| 185.4 | 5.32 | 5.21 | 5.18 | 428 423 422 |
| 190.4 | 5.45 | 5.32 | 5.31 | 444 439 439 |
| 195.4 | 5.58 | 5.45 | 5.48 | 462 456 457 |
| 200.4 | 5.74 | 5.60 | 5.68 | 480 474 478 |
| 205.4 | 5.93 | 5.77 | 5.94 | 500 494 501 |
| 210.4 | 6.18 | 6.00 | 6.31 | 523 516 529 |
| 215.4 | 6.53 | 6.33 | 6.89 | 550 542 565 |
| 220.4 | 7.12 | 6.87 | 7.96 | 588 578 622 |
| 225.4 | 8.54 | 8.12 | 10.82 | 659 642 742 |
| 230.4 | 17.75 | 17.04 | 54.57 | 971 951 1702 |
| 235.4 | 2.02 | 2.61 | -2.52 | 335 380 – |
| 240.4 | 4.91 | 5.29 | 1.91 | 533 553 333 |
| 245.4 | 7.09 | 7.17 | 3.96 | 653 657 488 |
| 250.4 | 2.09 | 9.77 | 16.79 | 362 783 1026 |
| 255.4 | 2.20 | -11.51 | 1.55 | 379 – 318 |
| 260.4 | 5.13 | 1.61 | 1.93 | 590 330 362 |
| 265.4 | 6.36 | 3.61 | 3.04 | 669 504 463 |
| 270.4 | 8.22 | 5.00 | 3.54 | 775 605 509 |
| 275.4 | 16.08 | 8.24 | 4.45 | 1104 791 581 |
| 280.4 | 2.59 | 6.07 | 3.99 | 451 691 560 |
| 285.4 | -12.22 | -8.81 | 2.18 | – – 422 |
| 290.4 | -0.50 | 0.61 | 3.31 | – 227 529 |
| 295.4 | 1.38 | 2.01 | 3.57 | 347 419 559 |
| 300.4 | 2.22 | 2.63 | 3.72 | 447 487 579 |
| 305.4 | 2.71 | 2.99 | 3.82 | 503 528 597 |
| 310.4 | 3.04 | 3.23 | 3.90 | 541 558 613 |
| 315.4 | 3.27 | 3.41 | 3.97 | 571 582 628 |
| 320.4 | 3.45 | 3.55 | 4.02 | 595 603 642 |
| 325.4 | 3.60 | 3.66 | 4.07 | 617 622 656 |
| 330.4 | 3.71 | 3.75 | 4.11 | 637 640 670 |
| 335.4 | 3.81 | 3.82 | 4.14 | 655 656 683 |
| 340.4 | 3.89 | 3.89 | 4.17 | 671 671 695 |
| 345.4 | 3.96 | 3.95 | 4.20 | 687 686 708 |
| 350.4 | 4.02 | 4.00 | 4.23 | 703 700 721 |
| 355.4 | 4.08 | 4.04 | 4.25 | 718 714 733 |
| 360.4 | 4.12 | 4.08 | 4.27 | 732 728 745 |
| 365.4 | 4.17 | 4.11 | 4.29 | 746 741 757 |

Where some of the whole tensor's principal values are negative and others positive the crystal is hyperbolic, and guides light on cones. These are the ranges over which the number of negative values stays the same, leaving out those narrower than 3 cm⁻¹:

| From (cm⁻¹) | To (cm⁻¹) | Signs |
| --- | --- | --- |
| 87 | 90 | one principal value negative |
| 136 | 139 | one principal value negative |
| 232 | 237 | two negative |
| 254 | 259 | one principal value negative |
| 284 | 296 | one principal value negative |

A flat face binds a surface polariton near where ε rises through −1, and a small sphere resonates where it rises through −2. Taking each axis as if it were isotropic, and leaving out crossings that lie within 1 cm⁻¹ of a mode with strength along that axis:

| Axis | ε = −1 (cm⁻¹) | ε = −2 (cm⁻¹) |
| --- | --- | --- |
| x | 76, 138, 234, 280, 290 | 48, 137, 234, 279, 289 |
| y | 70, 78, 234, 258, 288 | 77, 233, 257, 287 |
| z | 65, 81, 89, 253 | 65, 81, 88, 236, 253 |

With a break of under 0.5 cm⁻¹ taken as none, the widest band in which ε is under −1 is 59.6–69.6 cm⁻¹ along x, 50.8–56.6 cm⁻¹ along y and 46.9–54.9 cm⁻¹ along z. Such a band can end within 1 cm⁻¹ of a mode, and so at a crossing that the table leaves out.

Along y the end at 56.6 cm⁻¹ is only a weak mode's break. With breaks of under 2 cm⁻¹ passed over, as a little damping would close them, the band goes on to 65 cm⁻¹.

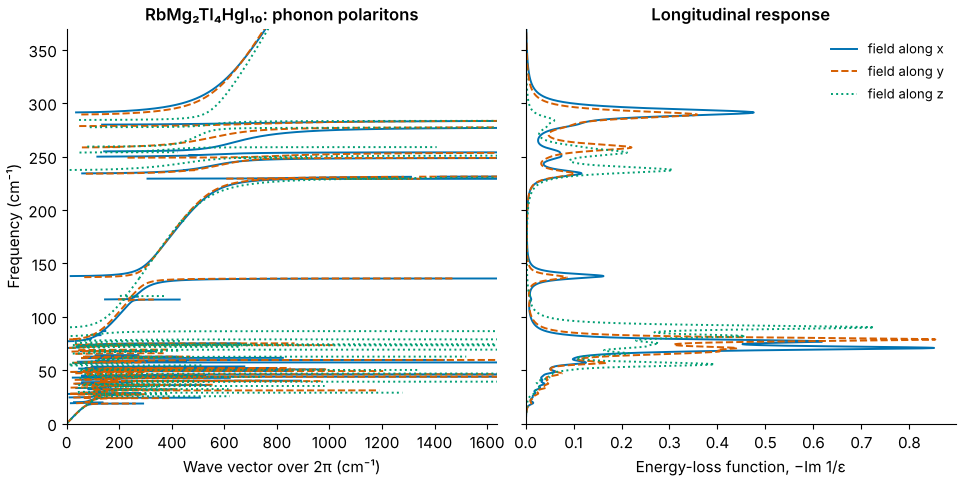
Left: the dispersion of light in ordering F1-2 (P1), without damping, for a field along each Cartesian axis. No wave travels where a curve is missing. Right: the energy-loss function with the assumed widths, which peaks at the longitudinal frequencies.

The widest ranges over which it is hyperbolic without a break, on a grid with steps of 0.06 cm⁻¹, are 284–296, 74–82 and 254–261 cm⁻¹.
